# Band edges against the vacuum: In3Ag3N4O16, polymorph S10

The nominal charges in In3Ag3N4O16 are In +3, Ag +1, N +5 and O -2.

## Set-up

The slabs are cut from polymorph S10, as DFT relaxed it. The slabs are those of the surface energies, with the same indices.

A crystal's levels have no zero of their own, so a slab ties them to the vacuum. A thin slab's own levels are moved by its faces and by confinement, so the crystal's edges are carried into it instead, by the potential at the cores of the atoms in its middle. The ionisation energy runs from the valence top to the vacuum, and the electron affinity from the conduction bottom. Both depend on the face, through its dipole.

## The crystal

In r²SCAN+rVV10 on a 7×3×3 mesh, VASP printed the potential at each atom's core, and the levels at the k-points of the two edges:

```
 average (electrostatic) potential at core
       1-129.1880       2-129.1750       3-129.8739       4-129.7721       5-121.4674
       6-119.6063       7-122.1117       8-119.6580       9-121.5718      10-122.1070
      11-121.6050      12-121.5711      13-122.2490      14-122.2552      15-120.0008
      16-121.4930      17-122.0559      18-119.9747      19-122.1502      20-121.5130
      21 -93.7293      22 -93.8300      23 -93.9669      24 -79.5440      25 -79.5088
      26 -79.4039

 k-point     4 :       0.4286    0.0000    0.0000
  band No.  band energies     occupation 
    104       2.5329      2.00000
    105       2.7276      2.00000
    106       2.9446      2.00000
    107       5.4235      0.00000
    108       5.5259      0.00000
    109       6.1731      0.00000

 k-point     1 :       0.0000    0.0000    0.0000
  band No.  band energies     occupation 
    104       2.5379      2.00000
    105       2.6763      2.00000
    106       2.8372      2.00000
    107       4.8133      0.00000
    108       5.6740      0.00000
    109       5.7321      0.00000
```

The highest filled level is 2.945 eV and the lowest empty one 4.813, on the crystal's own zero. The band structure of this state, which has more k-points and is given with its DFT results, found its top 0.005 eV above the mesh's, so at 2.950 eV, and a gap of 1.864.

## The (001) face

The slab has 104 atoms in 2 repeats of the crystal, and as cut is 20.4 Å thick. No thicker one was run in DFT.

This is VASP's electrostatic energy of an electron, averaged over planes, on the slab's own zero. Each pair is a height above the slab's middle in Å and the energy in eV.

```
−16.92 5.236; −16.42 5.236; −15.92 5.235; −15.42 5.235; −14.92 5.235; −14.42 5.235; −13.92 5.235; −13.42 5.235; −12.92 5.235; −12.42 5.229; −11.92 5.188; −11.42 4.905; −10.92 3.098; −10.42 0.871; −9.92 −1.534; −9.42 −2.005; −8.92 −6.243; −8.42 −5.252; −7.92 −3.353; −7.42 −3.469; −6.92 −1.437; −6.42 −1.745; −5.92 −5.575; −5.42 −11.783; −4.92 −13.106; −4.42 −6.847; −3.92 −2.446; −3.42 −0.688; −2.92 −2.520; −2.42 −4.579; −1.92 −5.525; −1.42 −4.099; −0.92 −3.116; −0.42 −5.849; 0.08 −2.784; 0.58 −1.807; 1.08 −3.908; 1.58 −7.934; 2.08 −4.181; 2.58 −2.240; 3.08 −1.623; 3.58 −0.654; 4.08 −2.845; 4.58 −7.170; 5.08 −11.830; 5.58 −9.348; 6.08 −3.535; 6.58 0.415; 7.08 −0.077; 7.58 −3.107; 8.08 −3.983; 8.58 −6.725; 9.08 −2.100; 9.58 −0.636; 10.08 1.386; 10.58 4.738; 11.08 6.688; 11.58 6.957; 12.08 7.000; 12.58 7.011; 13.08 7.017; 13.58 7.022; 14.08 7.026; 14.58 7.029; 15.08 7.032; 15.58 7.034; 16.08 7.035; 16.58 7.036; 17.08 7.037
```

The vacuum level, read 1.5 Å from the cell's edge, is 5.235 eV below the slab and 7.035 above it. It changes by 0.002 eV over the next 0.7 Å inward.

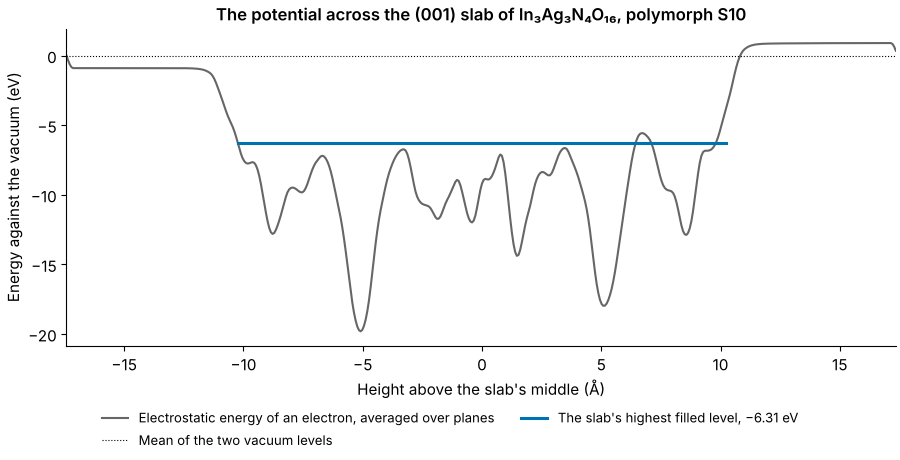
The potential across the (001) slab in r²SCAN+rVV10, with the slab's own highest filled level. The step at the cell's edge is the dipole correction.

VASP printed the potential at each atom's core, and the levels at the k-points of the slab's highest filled one and its lowest empty one:

```
 average (electrostatic) potential at core
       1-133.7999       2-133.6072       3-134.5184       4-134.9190       5-134.6745
       6-134.5994       7-133.6611       8-133.6697       9-133.4487      10-133.4092
      11-133.8225      12-133.8019      13-133.4180      14-133.2900      15-132.3609
      16-131.8532      17-126.0912      18-125.9700      19-126.1113      20-125.9773
      21-126.8353      22-127.2709      23-126.1223      24-125.8914      25-127.3668
      26-126.8015      27-127.2536      28-126.7594      29-124.9947      30-124.9804
      31-124.6067      32-124.6885      33-124.6013      34-124.5762      35-125.0122
      36-124.7859      37-127.0614      38-126.9990      39-127.0499      40-126.9197
      41-125.9943      42-126.0041      43-126.9954      44-126.9510      45-126.0702
      46-126.0759      47-126.0467      48-126.0365      49-125.7887      50-125.7558
      51-125.8437      52-125.8109      53-126.2033      54-126.1845      55-125.7285
      56-125.6675      57-126.1618      58-126.1535      59-126.0209      60-126.0482
      61-123.8314      62-123.7365      63-123.6071      64-123.4878      65-123.6400
      66-123.4209      67-123.6577      68-123.6473      69-125.7128      70-125.5757
      71-125.8765      72-125.7152      73-124.7291      74-124.1230      75-125.7495
      76-125.6392      77-124.6226      78-124.2094      79-124.1340      80-124.7800
      81 -98.5451      82 -98.8478      83 -98.8143      84 -98.4997      85 -98.4446
      86 -98.3813      87 -98.3773      88 -97.9022      89 -97.8847      90 -97.2434
      91 -97.2363      92 -97.2844      93 -84.5020      94 -84.4569      95 -84.3600
      96 -84.3711      97 -84.4475      98 -84.4138      99 -83.3675     100 -83.3305
     101 -83.3061     102 -83.3042     103 -83.3381     104 -83.2472

 k-point     4 :       0.3333    0.5000    0.0000
  band No.  band energies     occupation 
    422      -0.8059      2.00000
    423      -0.2469      2.00000
    424      -0.1774      1.86545
    425       0.4912      0.00000
    426       0.6105      0.00000
    427       0.7189      0.00000

 k-point     1 :       0.0000    0.0000    0.0000
  band No.  band energies     occupation 
    422      -0.8079      2.00000
    423      -0.2465      2.00000
    424      -0.1917      1.97006
    425      -0.1308      0.48301
    426       0.4753      0.00000
    427       0.7139      0.00000
```

The potential at each atom's core, in eV, is compared with that at the same site of the crystal. The atoms marked as inner give the shift between the two zeros, and the others show how far the face's influence reaches.

| Atom | Height (Å) | In the slab | In the crystal | Shift | Inner |
| --- | --- | --- | --- | --- | --- |
| O 20 | −10.77 | −125.977 | −121.572 | −4.406 |  |
| O 18 | −10.36 | −125.970 | −121.493 | −4.477 |  |
| N 2 | −9.98 | −133.607 | −129.188 | −4.419 |  |
| O 17 | −9.88 | −126.091 | −121.493 | −4.598 |  |
| Ag 81 | −9.51 | −98.545 | −93.967 | −4.578 |  |
| O 19 | −9.13 | −126.111 | −121.572 | −4.540 |  |
| N 1 | −9.04 | −133.800 | −129.188 | −4.612 |  |
| O 24 | −8.78 | −125.891 | −121.513 | −4.378 |  |
| O 22 | −8.72 | −127.271 | −122.112 | −5.159 |  |
| O 21 | −8.59 | −126.835 | −122.112 | −4.724 |  |
| Ag 82 | −8.45 | −98.848 | −93.729 | −5.119 |  |
| Ag 83 | −8.35 | −98.814 | −93.729 | −5.085 |  |
| O 23 | −8.03 | −126.122 | −121.513 | −4.609 |  |
| N 4 | −7.60 | −134.919 | −129.772 | −5.147 |  |
| N 3 | −7.57 | −134.518 | −129.772 | −4.746 |  |
| O 26 | −7.33 | −126.802 | −122.107 | −4.695 |  |
| O 25 | −7.29 | −127.367 | −122.107 | −5.260 |  |
| O 27 | −6.80 | −127.254 | −122.056 | −5.198 |  |
| O 28 | −6.75 | −126.759 | −122.056 | −4.704 |  |
| O 29 | −6.14 | −124.995 | −119.975 | −5.020 |  |
| O 30 | −6.11 | −124.980 | −119.975 | −5.006 |  |
| In 93 | −5.67 | −84.502 | −79.544 | −4.958 |  |
| O 32 | −5.44 | −124.689 | −119.658 | −5.031 |  |
| O 31 | −5.39 | −124.607 | −119.658 | −4.949 |  |
| In 94 | −5.27 | −84.457 | −79.544 | −4.913 |  |
| In 96 | −5.11 | −84.371 | −79.404 | −4.967 |  |
| In 95 | −5.03 | −84.360 | −79.404 | −4.956 |  |
| O 33 | −4.83 | −124.601 | −119.606 | −4.995 |  |
| In 97 | −4.81 | −84.448 | −79.509 | −4.939 |  |
| O 34 | −4.80 | −124.576 | −119.606 | −4.970 |  |
| In 98 | −4.79 | −84.414 | −79.509 | −4.905 |  |
| O 35 | −4.06 | −125.012 | −120.001 | −5.011 | yes |
| O 36 | −4.06 | −124.786 | −120.001 | −4.785 | yes |
| O 37 | −3.47 | −127.061 | −122.150 | −4.911 | yes |
| O 38 | −3.47 | −126.999 | −122.150 | −4.849 | yes |
| O 39 | −2.80 | −127.050 | −122.249 | −4.801 | yes |
| O 40 | −2.80 | −126.920 | −122.249 | −4.671 | yes |
| N 5 | −2.62 | −134.674 | −129.874 | −4.801 | yes |
| N 6 | −2.62 | −134.599 | −129.874 | −4.726 | yes |
| O 41 | −2.09 | −125.994 | −121.467 | −4.527 | yes |
| O 42 | −2.09 | −126.004 | −121.467 | −4.537 | yes |
| Ag 84 | −1.86 | −98.500 | −93.830 | −4.670 | yes |
| Ag 85 | −1.86 | −98.445 | −93.830 | −4.615 | yes |
| O 43 | −1.58 | −126.995 | −122.255 | −4.740 | yes |
| O 44 | −1.58 | −126.951 | −122.255 | −4.696 | yes |
| N 7 | −1.03 | −133.661 | −129.175 | −4.486 | yes |
| N 8 | −1.03 | −133.670 | −129.175 | −4.495 | yes |
| O 45 | −0.49 | −126.070 | −121.605 | −4.465 | yes |
| O 46 | −0.49 | −126.076 | −121.605 | −4.471 | yes |
| O 47 | −0.43 | −126.047 | −121.571 | −4.476 | yes |
| O 48 | −0.43 | −126.037 | −121.571 | −4.465 | yes |
| Ag 86 | 0.00 | −98.381 | −93.967 | −4.414 | yes |
| Ag 87 | 0.00 | −98.377 | −93.967 | −4.410 | yes |
| O 49 | 0.45 | −125.789 | −121.493 | −4.296 | yes |
| O 50 | 0.45 | −125.756 | −121.493 | −4.263 | yes |
| N 9 | 1.32 | −133.449 | −129.188 | −4.261 | yes |
| N 10 | 1.32 | −133.409 | −129.188 | −4.221 | yes |
| O 51 | 1.32 | −125.844 | −121.572 | −4.272 | yes |
| O 52 | 1.32 | −125.811 | −121.572 | −4.239 | yes |
| Ag 88 | 1.69 | −97.902 | −93.729 | −4.173 | yes |
| Ag 89 | 1.69 | −97.885 | −93.729 | −4.155 | yes |
| O 53 | 1.70 | −126.203 | −122.112 | −4.092 | yes |
| O 54 | 1.70 | −126.184 | −122.112 | −4.073 | yes |
| O 55 | 2.22 | −125.728 | −121.513 | −4.215 | yes |
| O 56 | 2.22 | −125.668 | −121.513 | −4.154 | yes |
| N 11 | 2.75 | −133.822 | −129.772 | −4.050 | yes |
| N 12 | 2.75 | −133.802 | −129.772 | −4.030 | yes |
| O 57 | 2.99 | −126.162 | −122.107 | −4.055 | yes |
| O 58 | 2.99 | −126.153 | −122.107 | −4.046 | yes |
| O 59 | 3.54 | −126.021 | −122.056 | −3.965 | yes |
| O 60 | 3.54 | −126.048 | −122.056 | −3.992 | yes |
| O 61 | 4.06 | −123.831 | −119.975 | −3.857 | yes |
| O 62 | 4.06 | −123.737 | −119.975 | −3.762 | yes |
| In 99 | 4.70 | −83.368 | −79.544 | −3.824 |  |
| In 100 | 4.72 | −83.331 | −79.544 | −3.787 |  |
| O 64 | 4.86 | −123.488 | −119.658 | −3.830 |  |
| O 63 | 4.87 | −123.607 | −119.658 | −3.949 |  |
| In 101 | 5.19 | −83.306 | −79.404 | −3.902 |  |
| In 102 | 5.21 | −83.304 | −79.404 | −3.900 |  |
| In 103 | 5.44 | −83.338 | −79.509 | −3.829 |  |
| O 66 | 5.44 | −123.421 | −119.606 | −3.815 |  |
| In 104 | 5.51 | −83.247 | −79.509 | −3.738 |  |
| O 65 | 5.63 | −123.640 | −119.606 | −4.034 |  |
| O 68 | 6.15 | −123.647 | −120.001 | −3.647 |  |
| O 67 | 6.16 | −123.658 | −120.001 | −3.657 |  |
| O 70 | 6.82 | −125.576 | −122.150 | −3.425 |  |
| O 69 | 6.87 | −125.713 | −122.150 | −3.563 |  |
| O 71 | 7.42 | −125.876 | −122.249 | −3.627 |  |
| O 72 | 7.43 | −125.715 | −122.249 | −3.466 |  |
| N 13 | 7.65 | −133.418 | −129.874 | −3.544 |  |
| N 14 | 7.66 | −133.290 | −129.874 | −3.416 |  |
| O 74 | 8.06 | −124.123 | −121.467 | −2.656 |  |
| Ag 91 | 8.41 | −97.236 | −93.830 | −3.406 |  |
| Ag 90 | 8.44 | −97.243 | −93.830 | −3.413 |  |
| O 73 | 8.56 | −124.729 | −121.467 | −3.262 |  |
| Ag 92 | 8.60 | −97.284 | −93.967 | −3.318 |  |
| O 75 | 8.62 | −125.749 | −122.255 | −3.494 |  |
| O 76 | 8.70 | −125.639 | −122.255 | −3.384 |  |
| N 16 | 9.12 | −131.853 | −129.175 | −2.678 |  |
| O 79 | 9.57 | −124.134 | −121.571 | −2.563 |  |
| N 15 | 9.72 | −132.361 | −129.175 | −3.186 |  |
| O 78 | 9.72 | −124.209 | −121.605 | −2.604 |  |
| O 77 | 10.13 | −124.623 | −121.605 | −3.018 |  |
| O 80 | 10.34 | −124.780 | −121.571 | −3.209 |  |

The 42 inner atoms' mean shift is −4.386 eV, with a scatter of 0.065 about a slope that, if it went on, would drop 1.31 eV from the middle to a side.

No band edges are taken from this face, since its two sides differ, and its middle holds a field of about 0.1 V/Å, in a slab 20 Å thick. Its own highest filled level lies 5.41 and 7.21 eV under the vacuum below and above.

## The (0 1 −1) face

The slab has 52 atoms in 2 repeats of the crystal, and as cut is 14.9 Å thick. No thicker one was run in DFT.

This is VASP's electrostatic energy of an electron, averaged over planes, on the slab's own zero. Each pair is a height above the slab's middle in Å and the energy in eV.

```
−14.16 3.289; −13.66 3.289; −13.16 3.290; −12.66 3.290; −12.16 3.290; −11.66 3.291; −11.16 3.292; −10.66 3.293; −10.16 3.293; −9.66 3.293; −9.16 3.285; −8.66 3.224; −8.16 2.818; −7.66 0.461; −7.16 −1.866; −6.66 −6.568; −6.16 −7.757; −5.66 −8.865; −5.16 −5.206; −4.66 −4.589; −4.16 −7.591; −3.66 −4.706; −3.16 −3.013; −2.66 −5.436; −2.16 −3.619; −1.66 −6.600; −1.16 −4.835; −0.66 −7.406; −0.16 −6.832; 0.34 −6.089; 0.84 −5.065; 1.34 −3.948; 1.84 −5.303; 2.34 −1.121; 2.84 −3.453; 3.34 −5.496; 3.84 −2.328; 4.34 −3.836; 4.84 −1.640; 5.34 −4.062; 5.84 −5.092; 6.34 −1.283; 6.84 0.094; 7.34 3.760; 7.84 3.908; 8.34 5.876; 8.84 6.200; 9.34 6.247; 9.84 6.255; 10.34 6.258; 10.84 6.260; 11.34 6.261; 11.84 6.262; 12.34 6.263; 12.84 6.264; 13.34 6.264; 13.84 6.264; 14.34 6.264
```

The vacuum level, read 1.5 Å from the cell's edge, is 3.290 eV below the slab and 6.264 above it. It changes by 0.001 eV over the next 0.7 Å inward.

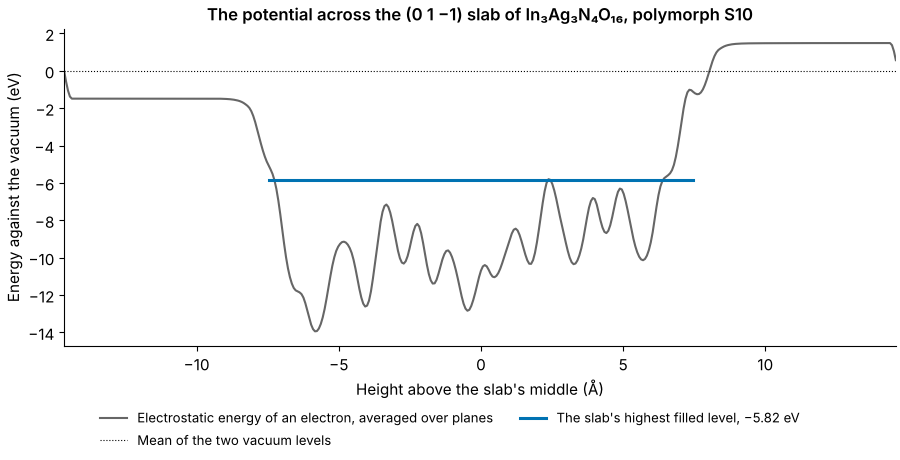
The potential across the (0 1 −1) slab in r²SCAN+rVV10, with the slab's own highest filled level. The step at the cell's edge is the dipole correction.

VASP printed the potential at each atom's core, and the levels at the k-points of the slab's highest filled one and its lowest empty one:

```
 average (electrostatic) potential at core
       1-135.7681       2-135.7198       3-134.9954       4-135.0298       5-134.5100
       6-133.4170       7-132.8390       8-132.9572       9-128.2177      10-128.0840
      11-125.6426      12-128.1503      13-128.2309      14-125.5021      15-127.3821
      16-128.2642      17-128.0494      18-125.4615      19-127.2758      20-127.4043
      21-127.5427      22-125.3884      23-127.3609      24-127.0565      25-127.2807
      26-126.8616      27-124.7321      28-126.6528      29-125.7689      30-123.8581
      31-125.1765      32-125.7771      33-125.6503      34-123.3610      35-125.2215
      36-125.1526      37-125.3348      38-123.6150      39-125.1805      40-125.2684
      41-100.7791      42-100.1409      43 -99.6563      44 -99.0058      45 -98.0518
      46 -98.3125      47 -85.4423      48 -85.2310      49 -84.9266      50 -84.1423
      51 -83.3728      52 -83.4429

 k-point     6 :       0.4000    0.5000    0.0000
  band No.  band energies     occupation 
    210      -1.5551      2.00000
    211      -1.3129      2.00000
    212      -1.0424      1.81942
    213      -0.5936      0.00000
    214      -0.2959      0.00000
    215       0.2024      0.00000

 k-point     1 :       0.0000    0.0000    0.0000
  band No.  band energies     occupation 
    210      -1.6353      2.00000
    211      -1.4709      2.00000
    212      -1.2001      2.00000
    213      -1.0048      0.66388
    214      -0.2441      0.00000
    215      -0.2265      0.00000
```

The potential at each atom's core, in eV, is compared with that at the same site of the crystal. The atoms marked as inner give the shift between the two zeros, and the others show how far the face's influence reaches.

| Atom | Height (Å) | In the slab | In the crystal | Shift | Inner |
| --- | --- | --- | --- | --- | --- |
| O 9 | −7.54 | −128.218 | −122.255 | −5.963 |  |
| O 10 | −6.83 | −128.084 | −122.150 | −5.934 |  |
| N 1 | −6.69 | −135.768 | −129.874 | −5.894 |  |
| Ag 41 | −6.50 | −100.779 | −93.967 | −6.812 |  |
| O 11 | −6.21 | −125.643 | −119.975 | −5.668 |  |
| O 13 | −5.85 | −128.231 | −121.571 | −6.660 |  |
| O 12 | −5.67 | −128.150 | −122.249 | −5.901 |  |
| In 47 | −5.58 | −85.442 | −79.544 | −5.898 |  |
| Ag 42 | −5.30 | −100.141 | −93.729 | −6.412 |  |
| N 2 | −4.62 | −135.720 | −129.175 | −6.545 |  |
| O 14 | −4.30 | −125.502 | −119.658 | −5.844 |  |
| O 17 | −4.07 | −128.049 | −121.467 | −6.582 |  |
| O 16 | −3.98 | −128.264 | −121.605 | −6.659 |  |
| O 15 | −3.89 | −127.382 | −121.513 | −5.869 |  |
| In 48 | −3.53 | −85.231 | −79.404 | −5.827 |  |
| O 18 | −2.86 | −125.462 | −119.606 | −5.855 |  |
| N 3 | −2.73 | −134.995 | −129.188 | −5.807 |  |
| O 19 | −2.58 | −127.276 | −121.493 | −5.783 | yes |
| Ag 43 | −1.85 | −99.656 | −93.830 | −5.826 | yes |
| O 20 | −1.81 | −127.404 | −121.572 | −5.833 | yes |
| O 21 | −1.63 | −127.543 | −122.107 | −5.436 | yes |
| In 49 | −1.16 | −84.927 | −79.509 | −5.418 | yes |
| O 22 | −0.87 | −125.388 | −120.001 | −5.388 | yes |
| N 4 | −0.57 | −135.030 | −129.772 | −5.258 | yes |
| O 23 | −0.34 | −127.361 | −122.056 | −5.305 | yes |
| O 24 | −0.29 | −127.056 | −122.255 | −4.801 | yes |
| Ag 44 | −0.03 | −99.006 | −93.967 | −5.039 | yes |
| O 25 | 0.29 | −127.281 | −122.112 | −5.169 | yes |
| O 26 | 0.52 | −126.862 | −122.150 | −4.711 | yes |
| N 5 | 0.66 | −134.510 | −129.874 | −4.636 | yes |
| O 27 | 1.03 | −124.732 | −119.975 | −4.757 | yes |
| In 50 | 1.39 | −84.142 | −79.544 | −4.598 | yes |
| O 28 | 1.71 | −126.653 | −122.249 | −4.404 | yes |
| O 29 | 1.81 | −125.769 | −121.571 | −4.198 | yes |
| Ag 45 | 2.09 | −98.052 | −93.729 | −4.323 | yes |
| O 30 | 2.87 | −123.858 | −119.658 | −4.200 |  |
| N 6 | 2.92 | −133.417 | −129.175 | −4.242 |  |
| O 31 | 3.20 | −125.177 | −121.513 | −3.663 |  |
| O 33 | 3.46 | −125.650 | −121.467 | −4.183 |  |
| O 32 | 3.48 | −125.777 | −121.605 | −4.172 |  |
| In 51 | 3.74 | −83.373 | −79.404 | −3.969 |  |
| O 34 | 4.29 | −123.361 | −119.606 | −3.755 |  |
| N 7 | 4.43 | −132.839 | −129.188 | −3.651 |  |
| O 35 | 4.60 | −125.222 | −121.493 | −3.729 |  |
| O 36 | 5.33 | −125.153 | −121.572 | −3.581 |  |
| Ag 46 | 5.49 | −98.312 | −93.830 | −4.483 |  |
| In 52 | 5.73 | −83.443 | −79.509 | −3.934 |  |
| O 37 | 5.80 | −125.335 | −122.107 | −3.228 |  |
| O 38 | 6.08 | −123.615 | −120.001 | −3.614 |  |
| O 39 | 6.71 | −125.180 | −122.056 | −3.125 |  |
| N 8 | 6.77 | −132.957 | −129.772 | −3.185 |  |
| O 40 | 7.72 | −125.268 | −122.112 | −3.157 |  |

The 18 inner atoms' mean shift is −5.049 eV, with a scatter of 0.147 about a slope that, if it went on, would drop 2.66 eV from the middle to a side.

No band edges are taken from this face, since its two sides differ, and its middle holds a field of about 0.4 V/Å, in a slab 15 Å thick. Its own highest filled level lies 4.33 and 7.31 eV under the vacuum below and above.

## The (1 0 −1) face

The slab has 78 atoms in 3 repeats of the crystal, and as cut is 11.3 Å thick. No thicker one was run in DFT.

This is VASP's electrostatic energy of an electron, averaged over planes, on the slab's own zero. Each pair is a height above the slab's middle in Å and the energy in eV.

```
−12.37 3.922; −11.87 3.922; −11.37 3.922; −10.87 3.922; −10.37 3.921; −9.87 3.920; −9.37 3.919; −8.87 3.917; −8.37 3.915; −7.87 3.912; −7.37 3.909; −6.87 3.902; −6.37 3.872; −5.87 3.699; −5.37 2.544; −4.87 −2.357; −4.37 −5.901; −3.87 −6.314; −3.37 −5.675; −2.87 −2.139; −2.37 −3.912; −1.87 −5.713; −1.37 −6.480; −0.87 −5.947; −0.37 −5.822; 0.13 −5.872; 0.63 −4.435; 1.13 −5.771; 1.63 −6.405; 2.13 −6.435; 2.63 −5.966; 3.13 −6.688; 3.63 −5.209; 4.13 −3.194; 4.63 −2.861; 5.13 −2.519; 5.63 1.144; 6.13 2.944; 6.63 3.210; 7.13 3.254; 7.63 3.262; 8.13 3.264; 8.63 3.264; 9.13 3.264; 9.63 3.263; 10.13 3.263; 10.63 3.263; 11.13 3.262; 11.63 3.262; 12.13 3.262
```

The vacuum level, read 1.5 Å from the cell's edge, is 3.922 eV below the slab and 3.262 above it. It changes by 0.001 eV over the next 0.7 Å inward.

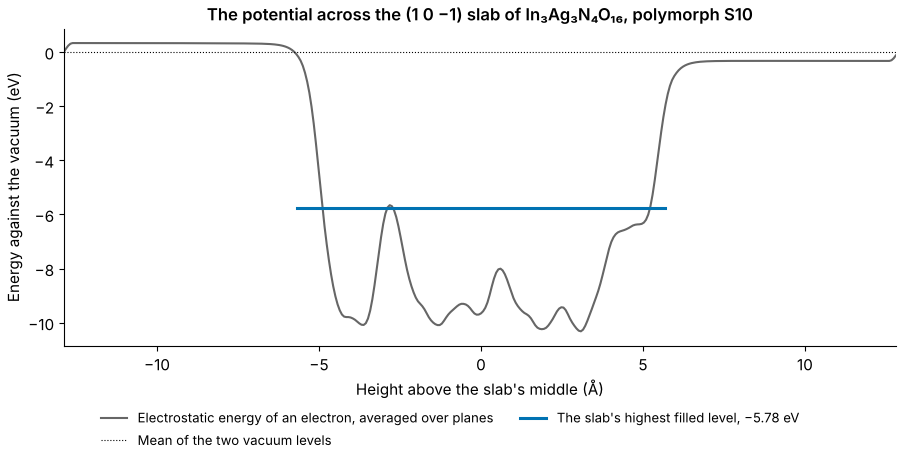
The potential across the (1 0 −1) slab in r²SCAN+rVV10, with the slab's own highest filled level. The step at the cell's edge is the dipole correction.

VASP printed the potential at each atom's core, and the levels at the k-points of the slab's highest filled one and its lowest empty one:

```
 average (electrostatic) potential at core
       1-134.4842       2-134.3017       3-135.1046       4-135.6130       5-134.6382
       6-134.8791       7-135.5946       8-135.5955       9-135.2287      10-135.2582
      11-136.0152      12-135.3502      13-126.7801      14-127.0280      15-127.4055
      16-126.5464      17-124.6463      18-126.8102      19-126.6606      20-127.3571
      21-127.5398      22-125.0021      23-126.6024      24-127.1731      25-127.9564
      26-125.5002      27-127.9757      28-126.7567      29-127.8542      30-125.5354
      31-127.2108      32-125.3480      33-127.8764      34-126.9876      35-127.2780
      36-127.8559      37-128.0156      38-125.8352      39-127.1952      40-127.6235
      41-127.9817      42-125.7576      43-127.8365      44-127.6197      45-128.3672
      46-125.7109      47-127.6060      48-125.6068      49-127.9948      50-127.6017
      51-127.6224      52-128.3443      53-128.3567      54-125.8771      55-127.7127
      56-127.6929      57-125.8267      58-127.6504      59-125.2808      60-127.6840
      61 -99.3906      62 -98.8947      63 -99.4166      64 -99.7416      65 -99.4528
      66 -99.5480      67 -99.8641      68 -99.8558      69-100.2526      70 -85.3306
      71 -85.3438      72 -85.1591      73 -85.2245      74 -85.3694      75 -85.5688
      76 -85.6434      77 -85.5750      78 -85.9016

 k-point     2 :       0.5000    0.0000    0.0000
  band No.  band energies     occupation 
    316      -2.7358      2.00000
    317      -2.4170      2.00000
    318      -2.1831      2.00000
    319      -0.6572      0.00000
    320      -0.4802      0.00000
    321      -0.3286      0.00000

 k-point     1 :       0.0000    0.0000    0.0000
  band No.  band energies     occupation 
    316      -2.7620      2.00000
    317      -2.4191      2.00000
    318      -2.2256      2.00000
    319      -1.0500      0.00000
    320      -0.5820      0.00000
    321      -0.5104      0.00000
```

The potential at each atom's core, in eV, is compared with that at the same site of the crystal. The atoms marked as inner give the shift between the two zeros, and the others show how far the face's influence reaches.

| Atom | Height (Å) | In the slab | In the crystal | Shift | Inner |
| --- | --- | --- | --- | --- | --- |
| O 13 | −4.94 | −126.780 | −121.571 | −5.209 |  |
| O 18 | −4.74 | −126.810 | −121.467 | −5.343 |  |
| N 1 | −4.67 | −134.484 | −129.175 | −5.309 |  |
| O 19 | −4.65 | −126.661 | −121.572 | −5.089 |  |
| Ag 61 | −4.60 | −99.391 | −93.967 | −5.424 |  |
| O 15 | −4.49 | −127.406 | −122.255 | −5.150 |  |
| O 14 | −4.30 | −127.028 | −121.605 | −5.423 |  |
| O 16 | −4.23 | −126.546 | −121.513 | −5.033 |  |
| N 2 | −4.14 | −134.302 | −129.188 | −5.114 |  |
| O 17 | −4.10 | −124.646 | −119.606 | −5.040 |  |
| N 3 | −3.88 | −135.105 | −129.874 | −5.231 |  |
| In 70 | −3.69 | −85.331 | −79.509 | −5.822 |  |
| Ag 62 | −3.67 | −98.895 | −93.729 | −5.165 |  |
| O 20 | −3.57 | −127.357 | −122.150 | −5.207 |  |
| O 21 | −3.53 | −127.540 | −122.249 | −5.291 |  |
| O 23 | −3.50 | −126.602 | −121.493 | −5.109 |  |
| O 22 | −3.41 | −125.002 | −119.975 | −5.027 |  |
| Ag 63 | −3.04 | −99.417 | −93.830 | −5.587 |  |
| In 71 | −2.72 | −85.344 | −79.404 | −5.940 |  |
| O 24 | −2.34 | −127.173 | −121.571 | −5.602 |  |
| O 25 | −2.25 | −127.956 | −122.107 | −5.849 |  |
| O 26 | −2.12 | −125.500 | −120.001 | −5.499 | yes |
| O 27 | −1.98 | −127.976 | −122.056 | −5.920 | yes |
| Ag 64 | −1.81 | −99.742 | −93.967 | −5.775 | yes |
| N 4 | −1.73 | −135.613 | −129.772 | −5.841 | yes |
| In 72 | −1.60 | −85.159 | −79.544 | −5.615 | yes |
| N 5 | −1.58 | −134.638 | −129.175 | −5.463 | yes |
| O 28 | −1.54 | −126.757 | −121.605 | −5.152 | yes |
| O 29 | −1.26 | −127.854 | −122.255 | −5.599 | yes |
| O 30 | −1.25 | −125.535 | −119.658 | −5.877 | yes |
| O 31 | −1.23 | −127.211 | −121.513 | −5.698 | yes |
| O 32 | −0.94 | −125.348 | −119.606 | −5.742 | yes |
| O 33 | −0.93 | −127.876 | −122.112 | −5.765 | yes |
| O 34 | −0.85 | −126.988 | −121.467 | −5.520 | yes |
| O 35 | −0.55 | −127.278 | −121.572 | −5.706 | yes |
| In 73 | −0.52 | −85.225 | −79.509 | −5.716 | yes |
| N 6 | −0.50 | −134.879 | −129.188 | −5.691 | yes |
| N 7 | −0.48 | −135.595 | −129.874 | −5.721 | yes |
| O 36 | −0.17 | −127.856 | −122.150 | −5.706 | yes |
| O 37 | −0.01 | −128.016 | −122.249 | −5.767 | yes |
| O 38 | −0.01 | −125.835 | −119.975 | −5.861 | yes |
| Ag 65 | 0.24 | −99.453 | −93.729 | −5.724 | yes |
| O 39 | 0.27 | −127.195 | −121.493 | −5.702 | yes |
| Ag 66 | 0.51 | −99.548 | −93.830 | −5.718 | yes |
| In 74 | 0.55 | −85.369 | −79.404 | −5.966 | yes |
| O 40 | 0.93 | −127.624 | −121.571 | −6.052 | yes |
| O 41 | 1.01 | −127.982 | −122.107 | −5.875 | yes |
| O 42 | 1.18 | −125.758 | −120.001 | −5.757 | yes |
| O 43 | 1.32 | −127.837 | −122.056 | −5.781 | yes |
| Ag 67 | 1.49 | −99.864 | −93.967 | −5.897 | yes |
| N 8 | 1.57 | −135.595 | −129.772 | −5.823 | yes |
| In 75 | 1.71 | −85.569 | −79.544 | −6.025 | yes |
| N 9 | 1.72 | −135.229 | −129.175 | −6.054 | yes |
| O 44 | 1.76 | −127.620 | −121.605 | −6.015 | yes |
| O 45 | 2.04 | −128.367 | −122.255 | −6.112 | yes |
| O 46 | 2.05 | −125.711 | −119.658 | −6.053 | yes |
| O 47 | 2.07 | −127.606 | −121.513 | −6.093 | yes |
| O 49 | 2.38 | −127.995 | −122.112 | −5.883 |  |
| O 48 | 2.40 | −125.607 | −119.606 | −6.001 |  |
| O 50 | 2.45 | −127.602 | −121.467 | −6.134 |  |
| N 11 | 2.73 | −136.015 | −129.874 | −6.141 |  |
| In 76 | 2.92 | −85.643 | −79.509 | −6.135 |  |
| N 10 | 2.93 | −135.258 | −129.188 | −6.070 |  |
| O 52 | 2.93 | −128.344 | −122.150 | −6.194 |  |
| O 51 | 2.99 | −127.622 | −121.572 | −6.051 |  |
| O 53 | 3.20 | −128.357 | −122.249 | −6.108 |  |
| O 54 | 3.43 | −125.877 | −119.975 | −5.902 |  |
| Ag 68 | 3.44 | −99.856 | −93.729 | −6.127 |  |
| O 55 | 3.75 | −127.713 | −121.493 | −6.220 |  |
| In 77 | 3.81 | −85.575 | −79.404 | −6.171 |  |
| Ag 69 | 3.89 | −100.253 | −93.830 | −6.423 |  |
| O 56 | 4.50 | −127.693 | −122.107 | −5.586 |  |
| O 57 | 4.52 | −125.827 | −120.001 | −5.826 |  |
| In 78 | 4.80 | −85.902 | −79.544 | −6.358 |  |
| N 12 | 4.98 | −135.350 | −129.772 | −5.578 |  |
| O 58 | 5.09 | −127.650 | −122.056 | −5.595 |  |
| O 59 | 5.27 | −125.281 | −119.658 | −5.623 |  |
| O 60 | 5.30 | −127.684 | −122.112 | −5.572 |  |

The 36 inner atoms' mean shift is −5.785 eV, with a scatter of 0.143 about a slope that, if it went on, would drop 0.58 eV from the middle to a side.

No band edges are taken from this face, since its two sides differ, and its middle holds a field of about 0.1 V/Å, in a slab 11 Å thick. Its own highest filled level lies 6.11 and 5.45 eV under the vacuum below and above.

## Limits

The faces are clean and in vacuum. Water, adsorbates or another termination add dipoles, which would move these levels. Spin–orbit coupling is left out, and would move an edge that lies on a heavy element. (001) gives no band edges, since its two sides differ, and its middle holds a field of about 0.1 V/Å, in a slab 20 Å thick. (0 1 −1) gives no band edges, since its two sides differ, and its middle holds a field of about 0.4 V/Å, in a slab 15 Å thick. (1 0 −1) gives no band edges, since its two sides differ, and its middle holds a field of about 0.1 V/Å, in a slab 11 Å thick.
